# The electronic structure of Er3Bi8Sb, state by state (part 2 of 2)

Er3Bi8Sb is treated as an alloy, with no charges. A search with a learned interatomic potential found its low states, of which a few were chosen to stand for the rest. The states were relaxed in DFT (VASP 6.6.1, r²SCAN+rVV10, PAW, a cutoff of 600 eV, no spin-orbit coupling and no U), keeping their symmetry. They were picked by the potential's energies, as the lowest states of the close polymorphs and of some unlike ones, with samples of the orderings, so some low states are left out. The relaxations used a coarser k-mesh than the final energies and bands. The 4f electrons of Er were held in the core. A structure is given by its space group, its conventional cell in Å and degrees, and one atom of each site, with its Wyckoff position and fractional coordinates. Wave vectors and meshes refer to the primitive cell that was calculated, which isn't always the one printed. An atom's neighbours are those within 1.2 times the distance of its nearest, with each distance scaled by the two atoms' covalent radii, and any within the sum of those radii.

F1-SQS, a special quasirandom structure of polymorph F1, has 48 atoms in the cell that was calculated.
Its relaxation, from the learned potential's structure, with the volume in Å³/atom, the pressure in GPa, the largest force in eV/Å and the energy in meV/atom above the last step's:
30.133 +0.47 0.247 +5.75
30.740 -0.50 0.260 +4.07
30.704 -0.03 0.125 +0.54
30.680 +0.09 0.065 +0.14
30.705 +0.04 0.039 0.00
The relaxation didn't finish. Its last structure:
P1; a 8.501, b 11.210, c 16.975, α 80.7, β 82.7, γ 67.8
Er 0.780 0.991 0.934
Er 0.841 0.726 0.168
Er 0.346 0.206 0.208
Er 0.214 0.362 0.423
Er 0.711 0.886 0.385
Er 0.279 0.108 0.658
Er 0.263 0.992 0.936
Er 0.349 0.726 0.168
Er 0.844 0.209 0.206
Er 0.713 0.364 0.420
Er 0.211 0.886 0.385
Er 0.788 0.100 0.661
Bi 0.193 0.502 0.226
Bi 0.200 0.044 0.118
Bi 0.947 0.636 0.940
Bi 0.099 0.790 0.025
Bi 0.993 0.889 0.249
Bi 0.012 0.420 0.110
Bi 0.135 0.296 0.824
Bi 0.765 0.587 0.782
Bi 0.109 0.457 0.650
Bi 0.064 0.199 0.342
Bi 0.045 0.670 0.479
Bi 0.956 0.299 0.567
Bi 0.659 0.887 0.589
Bi 0.358 0.043 0.479
Bi 0.864 0.589 0.361
Bi 0.697 0.044 0.117
Bi 0.449 0.636 0.940
Bi 0.404 0.810 0.770
Bi 0.396 0.207 0.005
Bi 0.597 0.796 0.023
Bi 0.493 0.890 0.251
Bi 0.515 0.421 0.110
Bi 0.657 0.298 0.825
Bi 0.254 0.591 0.780
Bi 0.607 0.456 0.652
Bi 0.565 0.199 0.342
Bi 0.544 0.671 0.480
Bi 0.462 0.297 0.567
Bi 0.160 0.885 0.589
Bi 0.512 0.071 0.799
Bi 0.860 0.044 0.479
Bi 0.367 0.589 0.361
Sb 0.901 0.810 0.774
Sb 0.903 0.190 0.011
Sb 0.017 0.073 0.797
Sb 0.693 0.502 0.225
Er has 9 to 11 neighbours at 3.09–4.20 Å (uncounted ones from 4.06); Bi has 5 to 8 neighbours at 3.05–4.14 Å (uncounted ones from 3.32); Sb has 5 or 6 neighbours at 3.05–3.47 Å (uncounted ones from 3.32, among them Sb).

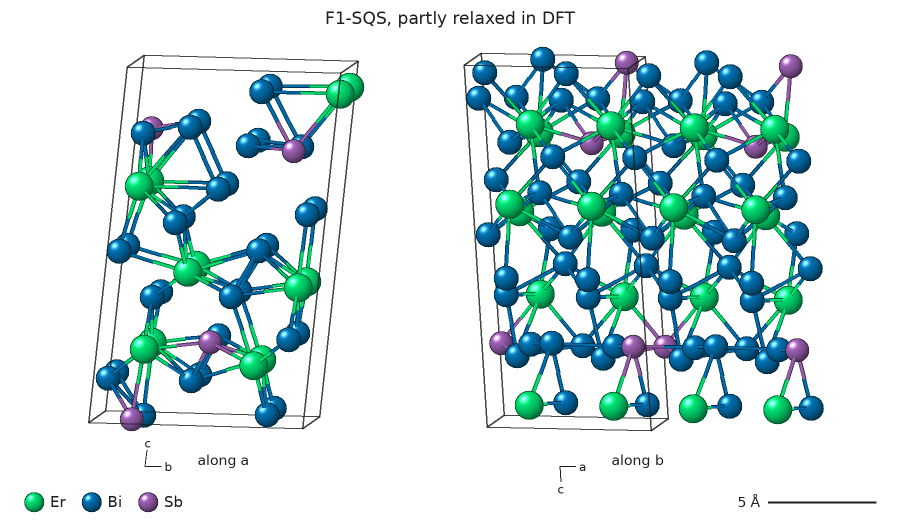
F1-SQS, partly relaxed in DFT, seen along a (left) and along b (right), with its conventional cell outlined.

Volume 30.71 Å³/atom. Energy +23.6 meV/atom above DFT's lowest, where the learned potential had +24.4 above its own lowest of these.
On the final k-mesh, 4×4×2, the largest force is 0.091 eV/Å.
It is a metal, with 0.255 states per eV and atom at the Fermi level, whose weight in the atoms' spheres is 54% Bi p, 22% Er d, 6% Sb p, 6% Bi s and 5% Er p.
The relaxation and the bands in r²SCAN+rVV10 took 23731 s on 16 CPU cores (Intel(R) Xeon(R) Processor @ 2.80GHz), not counting earlier runs of it.
The density of states per eV and atom, smeared by 0.1 eV, against the energy in eV from the Fermi level. An orbital's share counts only what lies in the atoms' spheres. Energies with no states are left out. Columns: total, Er p, Er d, Bi p.
-5.4: 0.01 0.00 0.00 0.00
-5.2: 0.04 0.00 0.00 0.01
-5.0: 0.12 0.00 0.00 0.03
-4.8: 0.32 0.01 0.01 0.09
-4.6: 0.49 0.01 0.02 0.14
-4.4: 0.59 0.02 0.02 0.17
-4.2: 0.49 0.02 0.02 0.15
-4.0: 0.49 0.02 0.02 0.15
-3.8: 0.51 0.03 0.02 0.16
-3.6: 0.53 0.03 0.02 0.16
-3.4: 0.67 0.03 0.03 0.21
-3.2: 0.63 0.03 0.03 0.20
-3.0: 0.57 0.03 0.03 0.18
-2.8: 0.72 0.04 0.04 0.23
-2.6: 0.70 0.05 0.05 0.22
-2.4: 0.68 0.04 0.05 0.22
-2.2: 0.77 0.05 0.07 0.25
-2.0: 0.81 0.05 0.09 0.26
-1.8: 0.71 0.04 0.09 0.23
-1.6: 0.73 0.04 0.11 0.23
-1.4: 0.79 0.04 0.12 0.25
-1.2: 0.70 0.03 0.11 0.22
-1.0: 0.66 0.03 0.10 0.21
-0.8: 0.63 0.02 0.10 0.21
-0.6: 0.55 0.02 0.08 0.19
-0.4: 0.56 0.02 0.08 0.19
-0.2: 0.38 0.01 0.05 0.13
0.0: 0.24 0.01 0.03 0.08
0.2: 0.21 0.01 0.03 0.07
0.4: 0.30 0.01 0.05 0.09
0.6: 0.50 0.01 0.10 0.15
0.8: 0.51 0.01 0.10 0.15
1.0: 0.56 0.01 0.11 0.17
1.2: 0.49 0.01 0.09 0.15
1.4: 0.45 0.01 0.09 0.13
1.6: 0.60 0.01 0.14 0.16
1.8: 0.72 0.02 0.19 0.18
2.0: 0.69 0.02 0.20 0.16
2.2: 0.74 0.02 0.24 0.15
2.4: 0.74 0.02 0.27 0.12
2.6: 0.86 0.03 0.34 0.13
2.8: 0.81 0.03 0.33 0.12
3.0: 0.81 0.03 0.36 0.11
3.2: 0.80 0.02 0.37 0.11

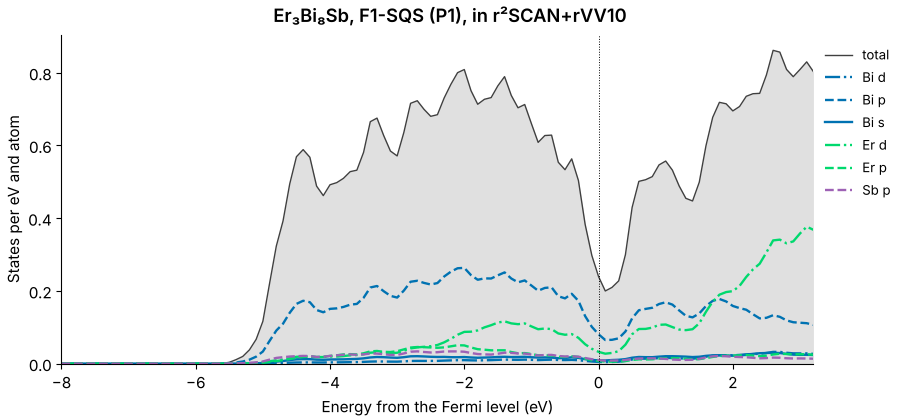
Density of states of F1-SQS, smeared by 0.1 eV. It is a metal. No bands along a path were calculated for this cell of 48 atoms.

F2-1, one ordering of polymorph F2, has 24 atoms in the cell that was calculated.
Its relaxation, from the learned potential's structure, with the volume in Å³/atom, the pressure in GPa, the largest force in eV/Å and the energy in meV/atom above the last step's:
30.143 +0.54 0.228 +3.59
30.750 -0.38 0.223 +2.75
30.776 -0.30 0.144 +0.27
30.634 +0.27 0.157 +0.03
30.685 0.00 0.029 -0.70
30.685 -0.02 0.115 +0.31
30.076 +0.94 0.114 +2.05
30.674 +0.01 0.046 +0.08
30.680 -0.01 0.018 0.00
Relaxed:
Cm; a 33.760, b 4.236, c 10.410, α 90.0, β 98.4, γ 90.0
Er 2a 0.035 0.500 0.535
Er 2a 0.419 0.000 0.727
Er 2a 0.392 0.500 0.211
Er 2a 0.290 0.500 0.378
Er 2a 0.313 0.000 0.909
Er 2a 0.171 0.500 0.110
Bi 2a 0.030 0.500 0.892
Bi 2a 0.384 0.500 0.513
Bi 2a 0.442 0.000 0.052
Bi 2a 0.114 0.500 0.803
Bi 2a 0.499 0.500 0.280
Bi 2a 0.490 0.500 0.698
Bi 2a 0.443 0.000 0.409
Bi 2a 0.094 0.500 0.299
Bi 2a 0.110 0.000 0.581
Bi 2a 0.180 0.500 0.468
Bi 2a 0.263 0.500 0.697
Bi 2a 0.218 0.000 0.307
Bi 2a 0.206 0.000 0.898
Bi 2a 0.096 0.000 0.079
Bi 2a 0.262 0.500 0.057
Bi 2a 0.320 0.000 0.608
Sb 2a 0.384 0.500 0.904
Sb 2a 0.328 0.000 0.214
Er has 10 to 12 neighbours at 3.05–4.24 Å (uncounted ones from 3.89); Bi has 4 to 8 neighbours at 3.09–3.98 Å (uncounted ones from 3.31); Sb has 5 or 7 neighbours at 3.05–3.20 Å.

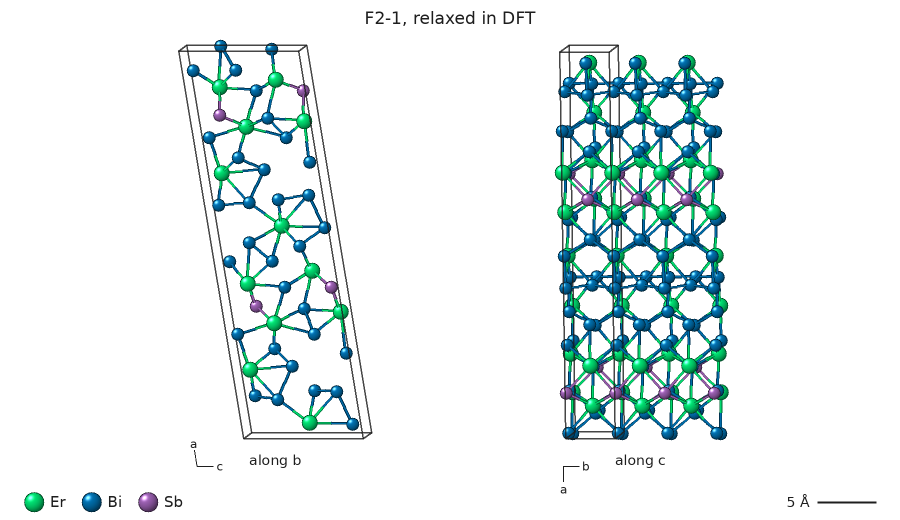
F2-1, relaxed in DFT, seen along b (left) and along c (right), with its conventional cell outlined.

Volume 30.68 Å³/atom. Energy +8.4 meV/atom above DFT's lowest, where the learned potential had +10.8 above its own lowest of these.
On the final k-mesh, 8×4×2, the largest force is 0.022 eV/Å.
It is a metal, with 0.251 states per eV and atom at the Fermi level, whose weight in the atoms' spheres is 53% Bi p, 24% Er d, 8% Bi s, 5% Sb p and 4% Er p.
The relaxation and the bands in r²SCAN+rVV10 took 18571 s on 16 CPU cores (AMD EPYC).
The bands nearest the Fermi level, in eV from it:
Γ: -0.92 -0.80 -0.76 -0.53 -0.38 -0.30 -0.07 -0.01 0.35 0.40 0.45 0.53 0.78 1.06 1.07 1.23
C: -1.79 -1.62 -1.54 -1.50 -1.33 -1.08 -0.90 -0.79 -0.49 -0.42 -0.06 0.07 0.40 0.84 0.86 1.10
C_2: -1.79 -1.62 -1.54 -1.50 -1.33 -1.08 -0.90 -0.79 -0.49 -0.42 -0.06 0.07 0.40 0.84 0.86 1.10
Y_2: -0.93 -0.90 -0.70 -0.45 -0.37 -0.18 0.02 0.09 0.14 0.37 0.61 0.62 0.71 0.81 1.07 1.24
M_2: -1.06 -0.83 -0.81 -0.68 -0.45 -0.41 -0.34 -0.11 0.25 0.59 0.78 0.85 0.92 1.01 1.13 1.21
D: -1.77 -1.55 -1.44 -1.22 -1.14 -1.10 -1.01 -0.64 -0.57 0.32 0.45 0.58 0.81 0.98 1.02 1.25
D_2: -1.77 -1.55 -1.44 -1.22 -1.14 -1.10 -1.01 -0.64 -0.57 0.32 0.45 0.58 0.81 0.98 1.02 1.25
A: -1.02 -1.00 -0.82 -0.78 -0.46 -0.44 -0.34 0.13 0.39 0.60 0.80 0.83 0.94 0.99 0.99 1.13
L_2: -1.68 -1.58 -1.40 -1.33 -1.23 -1.03 -0.87 -0.71 -0.58 0.32 0.47 0.58 0.80 0.96 1.03 1.25
V_2: -1.78 -1.59 -1.56 -1.53 -1.31 -1.13 -0.85 -0.74 -0.56 -0.44 -0.03 0.13 0.29 0.83 0.94 1.05
0.5 of the way from Γ to C: -1.38 -1.26 -1.16 -1.01 -0.87 -0.82 -0.52 -0.42 -0.29 0.41 0.52 0.56 0.95 1.15 1.32 1.46
0.5 of the way from C_2 to Y_2: -1.40 -1.32 -1.24 -1.06 -0.95 -0.75 -0.68 -0.24 -0.14 0.42 0.57 0.80 0.85 1.12 1.21 1.40
0.5 of the way from Y_2 to Γ: -0.91 -0.85 -0.83 -0.51 -0.35 -0.21 0.01 0.02 0.21 0.36 0.56 0.58 0.75 0.94 1.09 1.23
0.5 of the way from Γ to M_2: -0.92 -0.90 -0.70 -0.67 -0.43 -0.34 -0.14 -0.02 0.26 0.50 0.54 0.70 0.79 0.98 1.21 1.24
0.5 of the way from M_2 to D: -1.50 -1.29 -1.11 -1.04 -0.84 -0.72 -0.68 -0.57 -0.42 0.00 0.01 0.55 0.67 1.03 1.16 1.22
0.5 of the way from D_2 to A: -1.39 -1.27 -1.24 -1.12 -1.07 -0.79 -0.76 -0.48 -0.33 -0.01 0.13 0.69 0.73 0.92 1.08 1.20
0.5 of the way from A to Γ: -1.05 -0.85 -0.84 -0.68 -0.38 -0.23 -0.15 -0.10 0.35 0.54 0.59 0.69 0.73 1.04 1.13 1.15
0.5 of the way from L_2 to Γ: -1.46 -1.31 -1.27 -1.07 -0.93 -0.78 -0.61 -0.45 -0.35 0.15 0.52 0.72 0.82 0.98 1.11 1.25
0.5 of the way from Γ to V_2: -1.36 -1.21 -1.17 -1.04 -0.91 -0.78 -0.51 -0.40 -0.28 0.42 0.56 0.58 0.92 1.18 1.31 1.44
The density of states per eV and atom, smeared by 0.1 eV, against the energy in eV from the Fermi level. An orbital's share counts only what lies in the atoms' spheres. Energies with no states are left out. Columns: total, Sb p, Er d, Bi p.
-5.4: 0.02 0.00 0.00 0.01
-5.2: 0.08 0.00 0.00 0.03
-5.0: 0.16 0.01 0.01 0.05
-4.8: 0.44 0.02 0.01 0.12
-4.6: 0.52 0.02 0.02 0.15
-4.4: 0.53 0.02 0.02 0.16
-4.2: 0.57 0.02 0.02 0.17
-4.0: 0.44 0.02 0.02 0.14
-3.8: 0.54 0.02 0.02 0.17
-3.6: 0.62 0.02 0.03 0.20
-3.4: 0.60 0.02 0.03 0.19
-3.2: 0.63 0.03 0.03 0.20
-3.0: 0.70 0.03 0.04 0.22
-2.8: 0.69 0.04 0.04 0.22
-2.6: 0.68 0.04 0.05 0.21
-2.4: 0.64 0.04 0.06 0.20
-2.2: 0.83 0.05 0.09 0.26
-2.0: 0.78 0.05 0.09 0.24
-1.8: 0.73 0.04 0.09 0.22
-1.6: 0.76 0.04 0.10 0.24
-1.4: 0.74 0.03 0.10 0.23
-1.2: 0.64 0.03 0.09 0.20
-1.0: 0.64 0.03 0.09 0.21
-0.8: 0.59 0.02 0.09 0.19
-0.6: 0.50 0.02 0.08 0.16
-0.4: 0.48 0.02 0.08 0.16
-0.2: 0.29 0.01 0.05 0.10
0.0: 0.25 0.01 0.04 0.08
0.2: 0.24 0.01 0.04 0.08
0.4: 0.36 0.01 0.07 0.10
0.6: 0.49 0.01 0.10 0.14
0.8: 0.50 0.01 0.10 0.14
1.0: 0.57 0.01 0.13 0.16
1.2: 0.63 0.01 0.15 0.17
1.4: 0.63 0.01 0.15 0.17
1.6: 0.70 0.01 0.18 0.18
1.8: 0.78 0.01 0.22 0.18
2.0: 0.70 0.01 0.22 0.15
2.2: 0.75 0.01 0.27 0.14
2.4: 0.73 0.01 0.27 0.13
2.6: 0.75 0.01 0.29 0.13
2.8: 0.81 0.01 0.34 0.13
3.0: 0.89 0.01 0.39 0.13

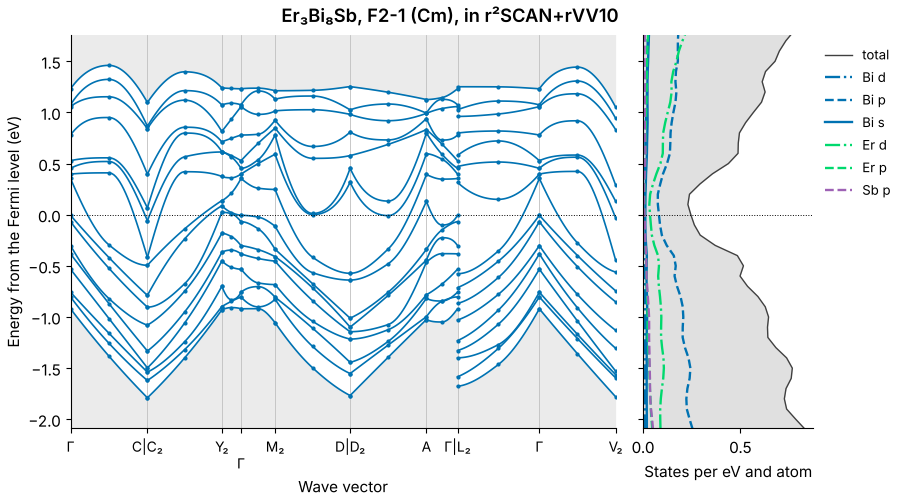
Bands and density of states of F2-1, in its cell of 24 atoms. It is a metal. Dots are calculated levels and lines join them in order of energy; only 16 bands round the Fermi level were kept, and any others lie in the grey areas.

F2-169, an ordering of polymorph F2, has 48 atoms in the cell that was calculated.
Its relaxation, from the learned potential's structure, with the volume in Å³/atom, the pressure in GPa, the largest force in eV/Å and the energy in meV/atom above the last step's:
30.142 +0.54 0.570 +6.96
30.748 -0.44 0.574 +6.11
30.664 -0.14 0.241 +0.81
30.604 +0.14 0.172 +0.41
30.608 +0.04 0.033 0.00
Relaxed:
P1; a 4.232, b 10.355, c 17.072, α 98.3, β 97.1, γ 90.0
Er 0.465 0.462 0.931
Er 0.582 0.283 0.164
Er 0.106 0.789 0.212
Er 0.210 0.617 0.419
Er 0.689 0.095 0.376
Er 0.328 0.888 0.657
Bi 0.470 0.105 0.941
Bi 0.559 0.956 0.117
Bi 0.384 0.193 0.773
Bi 0.001 0.717 0.003
Bi 0.010 0.301 0.020
Bi 0.556 0.591 0.114
Bi 0.403 0.699 0.812
Bi 0.891 0.418 0.781
Bi 0.321 0.529 0.641
Bi 0.673 0.783 0.343
Bi 0.236 0.306 0.472
Bi 0.782 0.690 0.565
Bi 0.795 0.102 0.588
Bi 0.903 0.922 0.807
Bi 0.239 0.943 0.476
Bi 0.678 0.393 0.355
Sb 0.116 0.491 0.234
Sb 0.118 0.100 0.233
Er has 9 to 12 neighbours at 3.08–4.23 Å (uncounted ones from 3.95); Bi has 4 to 8 neighbours at 3.08–3.99 Å (uncounted ones from 3.35); Sb has 7 or 8 neighbours at 3.12–3.23 Å.

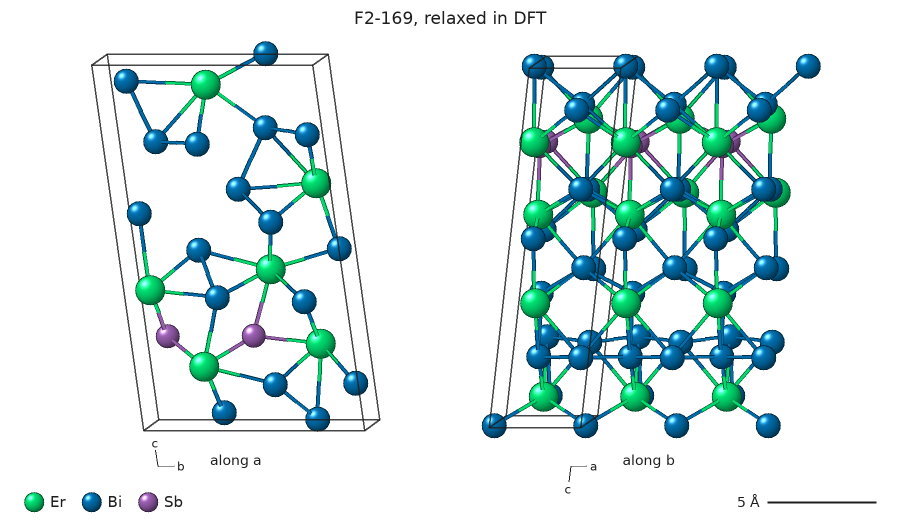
F2-169, relaxed in DFT, seen along a (left) and along b (right), with its conventional cell outlined.

Volume 30.61 Å³/atom. Energy +13.3 meV/atom above DFT's lowest, where the learned potential had +16.1 above its own lowest of these.
On the final k-mesh, 5×4×2, the largest force is 0.065 eV/Å.
It is a metal, with 0.266 states per eV and atom at the Fermi level, whose weight in the atoms' spheres is 51% Bi p, 24% Er d, 8% Bi s, 7% Sb p and 5% Er p.
The relaxation and the bands in r²SCAN+rVV10 took 24332 s on 16 CPU cores (AMD EPYC).
The density of states per eV and atom, smeared by 0.1 eV, against the energy in eV from the Fermi level. An orbital's share counts only what lies in the atoms' spheres. Energies with no states are left out. Columns: total, Bi p, Er d.
-5.4: 0.02 0.01 0.00
-5.2: 0.06 0.02 0.00
-5.0: 0.18 0.05 0.01
-4.8: 0.44 0.12 0.01
-4.6: 0.53 0.14 0.02
-4.4: 0.51 0.15 0.02
-4.2: 0.53 0.16 0.02
-4.0: 0.47 0.14 0.02
-3.8: 0.52 0.16 0.02
-3.6: 0.63 0.20 0.03
-3.4: 0.58 0.18 0.03
-3.2: 0.65 0.21 0.03
-3.0: 0.68 0.22 0.04
-2.8: 0.67 0.21 0.04
-2.6: 0.63 0.20 0.04
-2.4: 0.69 0.22 0.06
-2.2: 0.80 0.25 0.08
-2.0: 0.78 0.25 0.09
-1.8: 0.73 0.23 0.09
-1.6: 0.75 0.24 0.11
-1.4: 0.71 0.23 0.10
-1.2: 0.68 0.22 0.10
-1.0: 0.64 0.21 0.09
-0.8: 0.64 0.21 0.09
-0.6: 0.53 0.17 0.08
-0.4: 0.45 0.14 0.07
-0.2: 0.30 0.09 0.05
0.0: 0.27 0.09 0.04
0.2: 0.22 0.07 0.03
0.4: 0.34 0.10 0.06
0.6: 0.49 0.14 0.10
0.8: 0.49 0.14 0.10
1.0: 0.51 0.14 0.11
1.2: 0.62 0.17 0.15
1.4: 0.67 0.19 0.16
1.6: 0.68 0.18 0.17
1.8: 0.70 0.16 0.20
2.0: 0.73 0.16 0.23
2.2: 0.76 0.15 0.26
2.4: 0.72 0.13 0.26
2.6: 0.75 0.12 0.29
2.8: 0.79 0.12 0.33
3.0: 0.80 0.12 0.35
3.2: 0.76 0.11 0.34

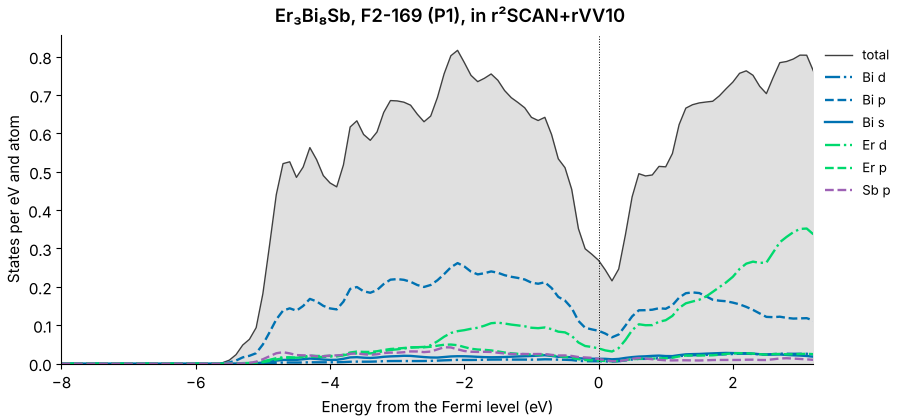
Density of states of F2-169, smeared by 0.1 eV. It is a metal. No bands along a path were calculated for this cell of 48 atoms.

F2-20, an ordering of polymorph F2, has 24 atoms in the cell that was calculated.
Its relaxation, from the learned potential's structure, with the volume in Å³/atom, the pressure in GPa, the largest force in eV/Å and the energy in meV/atom above the last step's:
30.137 +0.54 0.276 +4.05
30.744 -0.41 0.287 +2.74
30.750 -0.15 0.140 -0.07
30.701 +0.14 0.120 -0.68
30.727 -0.02 0.027 -0.98
30.727 -0.06 0.125 +0.30
30.116 +0.82 0.177 +2.61
30.698 -0.01 0.029 0.00
Relaxed:
Cm; a 33.793, b 4.226, c 10.434, α 90.0, β 98.5, γ 90.0
Er 2a 0.035 0.500 0.533
Er 2a 0.420 0.000 0.717
Er 2a 0.392 0.500 0.209
Er 2a 0.288 0.500 0.376
Er 2a 0.309 0.000 0.907
Er 2a 0.172 0.500 0.122
Bi 2a 0.030 0.500 0.892
Bi 2a 0.382 0.500 0.509
Bi 2a 0.441 0.000 0.044
Bi 2a 0.114 0.500 0.805
Bi 2a 0.499 0.500 0.284
Bi 2a 0.491 0.500 0.695
Bi 2a 0.382 0.500 0.894
Bi 2a 0.443 0.000 0.406
Bi 2a 0.094 0.500 0.299
Bi 2a 0.110 0.000 0.583
Bi 2a 0.180 0.500 0.470
Bi 2a 0.262 0.500 0.695
Bi 2a 0.205 0.000 0.904
Bi 2a 0.096 0.000 0.080
Bi 2a 0.261 0.500 0.059
Bi 2a 0.320 0.000 0.607
Sb 2a 0.327 0.000 0.214
Sb 2a 0.216 0.000 0.314
Er has 11 or 12 neighbours at 3.06–4.23 Å (uncounted ones from 3.87); Bi has 4 to 8 neighbours at 3.05–3.92 Å (uncounted ones from 3.31); Sb has 5 or 6 neighbours at 3.05–3.21 Å (uncounted ones from 3.31).

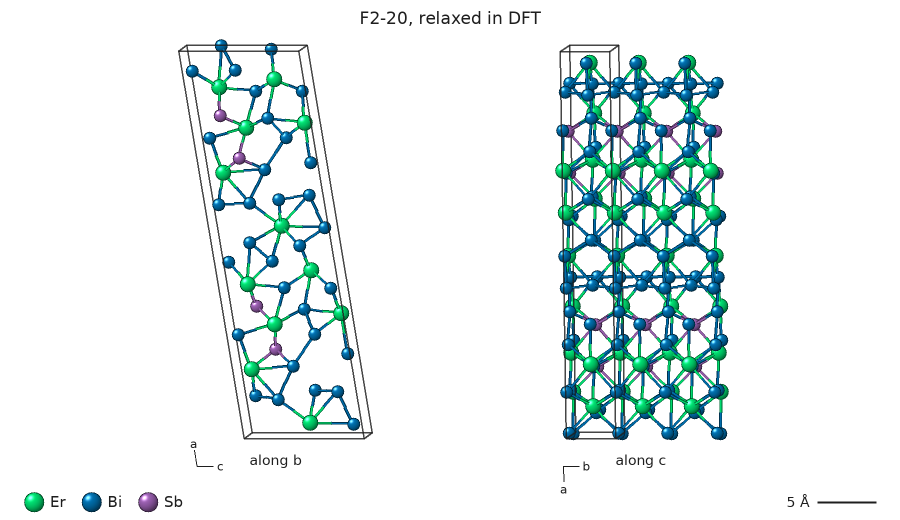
F2-20, relaxed in DFT, seen along b (left) and along c (right), with its conventional cell outlined.

Volume 30.70 Å³/atom. Energy +10.1 meV/atom above DFT's lowest, where the learned potential had +13.2 above its own lowest of these.
On the final k-mesh, 8×4×2, the largest force is 0.029 eV/Å.
It is a metal, with 0.247 states per eV and atom at the Fermi level, whose weight in the atoms' spheres is 53% Bi p, 24% Er d, 8% Bi s, 5% Sb p and 4% Er p.
The relaxation and the bands in r²SCAN+rVV10 took 26027 s on 16 CPU cores (Intel(R) Xeon(R) Processor).
The bands nearest the Fermi level, in eV from it:
Γ: -1.13 -0.93 -0.77 -0.75 -0.52 -0.37 -0.29 -0.03 0.02 0.29 0.39 0.52 0.57 0.91 1.04 1.04
C: -1.86 -1.78 -1.65 -1.54 -1.51 -1.33 -1.12 -0.95 -0.81 -0.51 -0.48 0.01 0.11 0.40 0.79 0.85
C_2: -1.86 -1.78 -1.65 -1.54 -1.51 -1.33 -1.12 -0.95 -0.81 -0.51 -0.48 0.01 0.11 0.40 0.79 0.85
Y_2: -0.98 -0.96 -0.86 -0.70 -0.42 -0.36 -0.17 0.02 0.08 0.16 0.43 0.59 0.61 0.81 0.82 1.07
M_2: -1.17 -1.09 -0.89 -0.80 -0.71 -0.42 -0.41 -0.29 -0.12 0.27 0.66 0.77 0.81 0.88 1.00 1.13
D: -1.86 -1.77 -1.54 -1.48 -1.25 -1.19 -1.13 -1.03 -0.63 -0.57 0.29 0.41 0.61 0.80 0.94 0.95
D_2: -1.86 -1.77 -1.54 -1.48 -1.25 -1.19 -1.13 -1.03 -0.63 -0.57 0.29 0.41 0.61 0.80 0.94 0.95
A: -1.20 -1.02 -0.96 -0.84 -0.77 -0.51 -0.47 -0.29 0.10 0.42 0.68 0.75 0.90 0.92 1.00 1.01
L_2: -1.90 -1.68 -1.60 -1.43 -1.36 -1.24 -1.07 -0.91 -0.72 -0.55 0.29 0.42 0.62 0.79 0.91 0.95
V_2: -1.88 -1.80 -1.61 -1.59 -1.54 -1.35 -1.13 -0.86 -0.78 -0.60 -0.49 0.06 0.14 0.29 0.81 0.92
0.5 of the way from Γ to C: -1.47 -1.43 -1.29 -1.16 -1.03 -0.86 -0.78 -0.57 -0.42 -0.34 0.42 0.52 0.54 0.93 1.10 1.31
0.5 of the way from C_2 to Y_2: -1.54 -1.42 -1.28 -1.25 -1.04 -0.97 -0.80 -0.67 -0.27 -0.11 0.39 0.54 0.79 0.88 1.10 1.22
0.5 of the way from Y_2 to Γ: -1.09 -0.94 -0.81 -0.79 -0.51 -0.33 -0.21 0.02 0.07 0.20 0.38 0.56 0.60 0.86 0.92 1.07
0.5 of the way from Γ to M_2: -1.08 -0.93 -0.87 -0.69 -0.66 -0.46 -0.36 -0.11 -0.03 0.32 0.52 0.53 0.70 0.86 0.98 1.14
0.5 of the way from M_2 to D: -1.59 -1.50 -1.26 -1.13 -1.07 -0.89 -0.70 -0.66 -0.57 -0.46 0.00 0.01 0.50 0.65 1.00 1.13
0.5 of the way from D_2 to A: -1.53 -1.41 -1.24 -1.21 -1.16 -1.07 -0.82 -0.78 -0.46 -0.38 -0.02 0.13 0.66 0.69 0.88 1.04
0.5 of the way from A to Γ: -1.15 -1.04 -0.86 -0.82 -0.69 -0.40 -0.22 -0.12 -0.11 0.43 0.54 0.59 0.71 0.78 1.05 1.07
0.5 of the way from L_2 to Γ: -1.56 -1.44 -1.31 -1.28 -1.06 -0.91 -0.77 -0.65 -0.48 -0.39 0.15 0.50 0.72 0.81 0.97 1.05
0.5 of the way from Γ to V_2: -1.49 -1.39 -1.24 -1.16 -1.06 -0.89 -0.76 -0.55 -0.42 -0.29 0.43 0.56 0.57 0.89 1.14 1.28
The density of states per eV and atom, smeared by 0.1 eV, against the energy in eV from the Fermi level. An orbital's share counts only what lies in the atoms' spheres. Energies with no states are left out. Columns: total, Er d, Bi p.
-5.4: 0.03 0.00 0.01
-5.2: 0.07 0.00 0.02
-5.0: 0.17 0.01 0.05
-4.8: 0.46 0.01 0.13
-4.6: 0.53 0.02 0.15
-4.4: 0.54 0.02 0.16
-4.2: 0.56 0.02 0.17
-4.0: 0.43 0.02 0.13
-3.8: 0.54 0.02 0.17
-3.6: 0.62 0.03 0.20
-3.4: 0.60 0.03 0.20
-3.2: 0.65 0.03 0.21
-3.0: 0.70 0.04 0.22
-2.8: 0.69 0.04 0.22
-2.6: 0.66 0.05 0.21
-2.4: 0.66 0.06 0.20
-2.2: 0.80 0.08 0.25
-2.0: 0.79 0.09 0.25
-1.8: 0.75 0.10 0.23
-1.6: 0.77 0.10 0.24
-1.4: 0.73 0.10 0.23
-1.2: 0.64 0.09 0.20
-1.0: 0.66 0.10 0.21
-0.8: 0.59 0.09 0.19
-0.6: 0.49 0.08 0.16
-0.4: 0.47 0.07 0.15
-0.2: 0.28 0.04 0.09
0.0: 0.24 0.04 0.08
0.2: 0.24 0.04 0.08
0.4: 0.37 0.07 0.11
0.6: 0.48 0.10 0.14
0.8: 0.50 0.10 0.15
1.0: 0.61 0.14 0.17
1.2: 0.62 0.14 0.17
1.4: 0.62 0.15 0.17
1.6: 0.70 0.18 0.17
1.8: 0.73 0.21 0.16
2.0: 0.71 0.22 0.14
2.2: 0.75 0.27 0.14
2.4: 0.71 0.26 0.13
2.6: 0.74 0.28 0.13
2.8: 0.82 0.35 0.13
3.0: 0.90 0.40 0.13

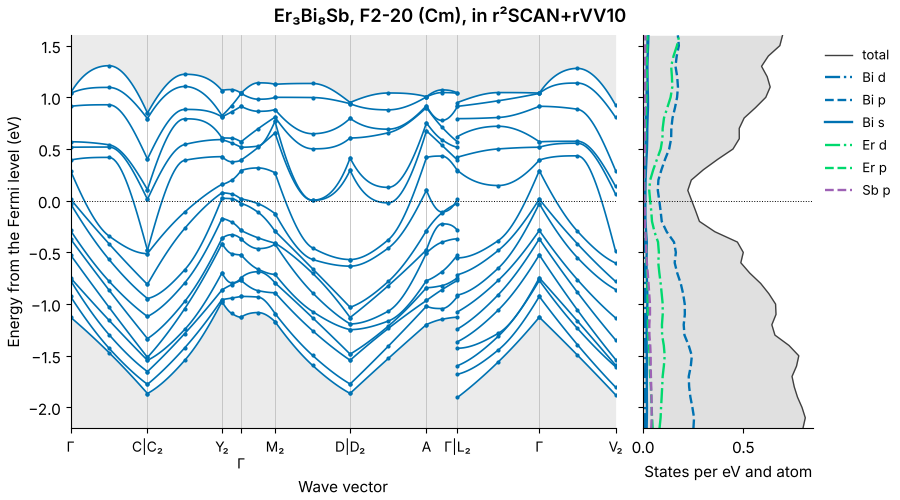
Bands and density of states of F2-20, in its cell of 24 atoms. It is a metal. Dots are calculated levels and lines join them in order of energy; only 16 bands round the Fermi level were kept, and any others lie in the grey areas.

F2-373, an ordering of polymorph F2, has 48 atoms in the cell that was calculated.
Its relaxation, from the learned potential's structure, with the volume in Å³/atom, the pressure in GPa, the largest force in eV/Å and the energy in meV/atom above the last step's:
30.142 +0.45 0.605 +6.84
30.748 -0.53 0.622 +5.91
30.654 -0.05 0.137 +0.64
30.644 +0.08 0.094 +0.13
30.646 -0.01 0.035 0.00
Relaxed:
P1; a 8.462, b 11.209, c 17.062, α 95.0, β 97.1, γ 112.2
Er 0.537 0.538 0.070
Er 0.563 0.713 0.841
Er 0.556 0.211 0.791
Er 0.593 0.384 0.577
Er 0.607 0.904 0.617
Er 0.398 0.117 0.344
Er 0.035 0.537 0.067
Er 0.069 0.711 0.840
Er 0.051 0.213 0.790
Er 0.081 0.384 0.579
Er 0.107 0.904 0.619
Er 0.890 0.116 0.344
Bi 0.713 0.895 0.061
Bi 0.698 0.507 0.766
Bi 0.241 0.040 0.882
Bi 0.708 0.806 0.229
Bi 0.139 0.288 0.998
Bi 0.844 0.699 0.981
Bi 0.887 0.893 0.765
Bi 0.424 0.408 0.888
Bi 0.445 0.300 0.187
Bi 0.344 0.582 0.219
Bi 0.578 0.470 0.358
Bi 0.275 0.219 0.657
Bi 0.733 0.692 0.529
Bi 0.265 0.312 0.435
Bi 0.554 0.901 0.413
Bi 0.088 0.078 0.195
Bi 0.409 0.060 0.524
Bi 0.463 0.607 0.644
Bi 0.212 0.896 0.060
Bi 0.742 0.041 0.884
Bi 0.211 0.808 0.228
Bi 0.649 0.289 0.996
Bi 0.346 0.699 0.983
Bi 0.390 0.894 0.765
Bi 0.945 0.300 0.187
Bi 0.848 0.584 0.219
Bi 0.072 0.470 0.358
Bi 0.772 0.216 0.657
Bi 0.224 0.693 0.527
Bi 0.054 0.901 0.411
Bi 0.587 0.078 0.193
Bi 0.913 0.060 0.524
Sb 0.192 0.507 0.766
Sb 0.927 0.408 0.887
Sb 0.766 0.314 0.433
Sb 0.967 0.609 0.644
Er has 9 to 12 neighbours at 3.08–4.24 Å (uncounted ones from 3.93); Bi has 4 to 8 neighbours at 3.04–3.98 Å (uncounted ones from 3.21); Sb has 6 to 8 neighbours at 3.04–3.36 Å (uncounted ones from 3.20).

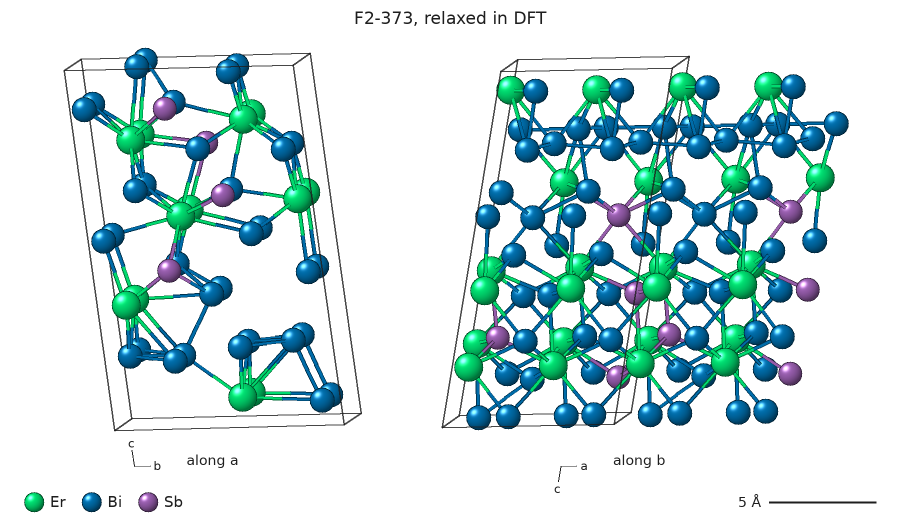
F2-373, relaxed in DFT, seen along a (left) and along b (right), with its conventional cell outlined.

Volume 30.65 Å³/atom. Energy +16.9 meV/atom above DFT's lowest, where the learned potential had +19.5 above its own lowest of these.
On the final k-mesh, 5×4×2, the largest force is 0.079 eV/Å.
It is a metal, with 0.260 states per eV and atom at the Fermi level, whose weight in the atoms' spheres is 52% Bi p, 24% Er d, 7% Bi s, 5% Sb p and 5% Er p.
The relaxation and the bands in r²SCAN+rVV10 took 15235 s on 16 CPU cores (AMD EPYC), not counting earlier runs of it.
The density of states per eV and atom, smeared by 0.1 eV, against the energy in eV from the Fermi level. An orbital's share counts only what lies in the atoms' spheres. Energies with no states are left out. Columns: total, Bi p, Er d.
-8.0: 0.01 0.00 0.00
-5.4: 0.03 0.01 0.00
-5.2: 0.07 0.02 0.00
-5.0: 0.20 0.05 0.01
-4.8: 0.46 0.12 0.01
-4.6: 0.51 0.14 0.02
-4.4: 0.54 0.16 0.02
-4.2: 0.52 0.16 0.02
-4.0: 0.46 0.14 0.02
-3.8: 0.52 0.16 0.02
-3.6: 0.63 0.20 0.03
-3.4: 0.59 0.19 0.03
-3.2: 0.66 0.21 0.03
-3.0: 0.68 0.22 0.04
-2.8: 0.66 0.21 0.04
-2.6: 0.65 0.21 0.04
-2.4: 0.68 0.22 0.06
-2.2: 0.80 0.26 0.08
-2.0: 0.79 0.26 0.09
-1.8: 0.75 0.24 0.09
-1.6: 0.74 0.23 0.11
-1.4: 0.71 0.23 0.10
-1.2: 0.68 0.22 0.10
-1.0: 0.63 0.21 0.09
-0.8: 0.64 0.22 0.10
-0.6: 0.54 0.18 0.08
-0.4: 0.43 0.14 0.07
-0.2: 0.29 0.10 0.05
0.0: 0.26 0.09 0.04
0.2: 0.23 0.07 0.03
0.4: 0.35 0.10 0.06
0.6: 0.50 0.14 0.10
0.8: 0.52 0.15 0.11
1.0: 0.53 0.15 0.12
1.2: 0.64 0.17 0.15
1.4: 0.66 0.18 0.16
1.6: 0.67 0.17 0.17
1.8: 0.68 0.16 0.20
2.0: 0.74 0.15 0.23
2.2: 0.76 0.14 0.26
2.4: 0.69 0.12 0.25
2.6: 0.74 0.11 0.29
2.8: 0.78 0.11 0.33
3.0: 0.78 0.11 0.35
3.2: 0.73 0.10 0.33

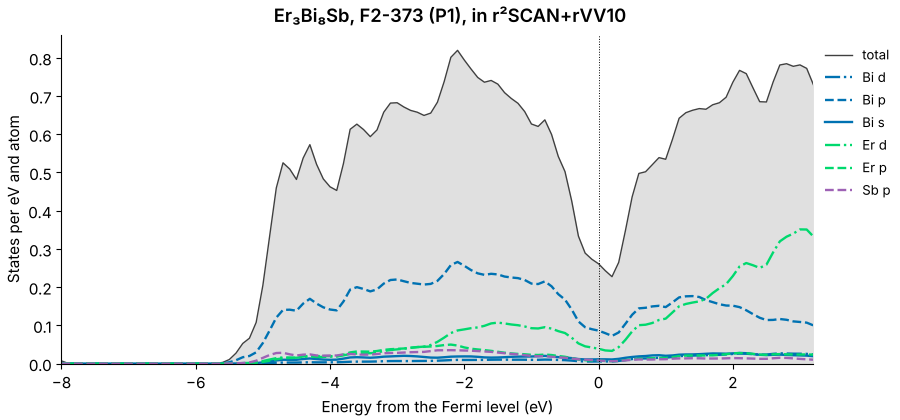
Density of states of F2-373, smeared by 0.1 eV. It is a metal. No bands along a path were calculated for this cell of 48 atoms.
